# Phonon polaritons: Th4Sc2Pd2O13, polymorph F3

The nominal charges in Th4Sc2Pd2O13 are Th +4, Sc +3, Pd +2 and O -2.

The state of this polymorph that was run is F3-1.

The modes are from r²SCAN+rVV10, and the response to a field from r²SCAN, in our DFT code.

Light and a polar vibration of the same frequency mix into a phonon polariton. Its wave vector is k = 2πν√ε(ν), where ε(ν) is ε∞ plus each mode's S/(ν₀² − ν²). The strengths S follow from the Born charges and the modes, and are printed in the log of the infrared spectrum.

With ε∞ of 5.807, 4.927 and 5.141 along x, y and z, and without damping, these give the following. A dash marks a negative permittivity, at which no wave travels. Only the diagonal is used, which is approximate in a crystal of this low symmetry.

| cm⁻¹ | ε xx | ε yy | ε zz | k/2π along x, y, z's fields (cm⁻¹) |
| --- | --- | --- | --- | --- |
| 10.4 | 18.32 | 18.11 | 19.67 | 45 44 46 |
| 20.4 | 18.42 | 18.23 | 19.79 | 88 87 91 |
| 30.4 | 18.59 | 18.43 | 20.00 | 131 131 136 |
| 40.4 | 18.84 | 18.74 | 20.31 | 175 175 182 |
| 50.4 | 19.21 | 19.18 | 20.76 | 221 221 230 |
| 60.4 | 19.75 | 19.83 | 21.38 | 268 269 279 |
| 70.4 | 20.58 | 20.82 | 22.31 | 319 321 333 |
| 80.4 | 22.10 | 22.58 | 23.91 | 378 382 393 |
| 90.4 | 20.99 | 26.12 | 21.39 | 414 462 418 |
| 100.4 | 32.96 | 24.68 | 32.66 | 576 499 574 |
| 110.4 | 44.12 | 76.20 | 25.19 | 733 964 554 |
| 120.4 | 10.06 | -2.31 | 17.74 | 382 – 507 |
| 130.4 | 15.49 | -14.30 | 25.92 | 513 – 664 |
| 140.4 | 18.51 | 11.36 | 36.10 | 604 473 844 |
| 150.4 | 23.77 | 16.06 | 97.53 | 733 603 1485 |
| 160.4 | 26.21 | 14.52 | -16.43 | 821 611 – |
| 170.4 | -21.48 | 16.14 | -3.45 | – 685 – |
| 180.4 | 11.47 | 17.25 | 10.98 | 611 749 598 |
| 190.4 | 15.91 | 19.84 | 17.95 | 759 848 807 |
| 200.4 | 19.79 | 26.33 | 38.28 | 891 1028 1240 |
| 210.4 | 18.34 | 12.97 | 0.78 | 901 758 186 |
| 220.4 | 22.41 | 19.70 | 15.91 | 1043 978 879 |
| 230.4 | 23.84 | 23.34 | 16.88 | 1125 1113 947 |
| 240.4 | 27.48 | 25.82 | 21.11 | 1260 1221 1104 |
| 250.4 | 33.53 | 31.55 | 26.48 | 1450 1407 1288 |
| 260.4 | 55.01 | 46.38 | 41.58 | 1931 1773 1679 |
| 270.4 | 37.61 | 17.41 | 30.42 | 1658 1128 1491 |
| 280.4 | 205.42 | 70.17 | 101.47 | 4019 2349 2824 |
| 290.4 | 1.30 | 21.10 | 43.74 | 331 1334 1921 |
| 300.4 | -644.67 | -210.60 | -911.00 | – – – |
| 310.4 | -52.38 | 29.87 | -50.39 | – 1697 – |
| 320.4 | -12.64 | -132.28 | -21.70 | – – – |
| 330.4 | 2.75 | 74.64 | -0.07 | 548 2854 – |
| 340.4 | 16.53 | -167.45 | 17.54 | 1384 – 1426 |
| 350.4 | -9.31 | -59.34 | 66.00 | – – 2847 |
| 360.4 | 18.60 | -29.75 | -43.66 | 1554 – – |
| 370.4 | 67.27 | -18.78 | 25.59 | 3038 – 1874 |
| 380.4 | -55.16 | -8.06 | -73.08 | – – – |
| 390.4 | -11.76 | -11.71 | -27.45 | – – – |
| 400.4 | 1.06 | -3.37 | -17.54 | 411 – – |
| 410.4 | 16.83 | -16.71 | -11.77 | 1684 – – |
| 420.4 | -31.74 | 17.16 | -9.30 | – 1742 – |
| 430.4 | 18.73 | -8.12 | -5.87 | 1863 – – |
| 440.4 | -30.54 | -2.86 | -3.24 | – – – |
| 450.4 | -4.63 | 5.37 | 0.84 | – 1043 412 |
| 460.4 | 22.11 | -3.70 | 26.57 | 2165 – 2373 |
| 470.4 | -41.88 | -1.28 | -12.17 | – – – |
| 480.4 | -8.89 | 7.25 | -5.50 | – 1294 – |
| 490.4 | 2.21 | -4.76 | -0.27 | 729 – – |
| 500.4 | -8.98 | -2.02 | -6.51 | – – – |
| 510.4 | -2.91 | -0.55 | -3.62 | – – – |
| 520.4 | 0.46 | 0.90 | -2.45 | 352 494 – |
| 530.4 | 5.09 | 4.68 | -1.64 | 1197 1147 – |
| 540.4 | 28.80 | -3.38 | -0.97 | 2900 – – |
| 550.4 | -16.65 | 0.32 | -0.39 | – 312 – |
| 560.4 | -6.38 | 2.31 | 0.24 | – 852 275 |
| 570.4 | -3.31 | 9.79 | 1.18 | – 1785 619 |
| 580.4 | -1.22 | -1.00 | 9.16 | – – 1757 |
| 590.4 | -0.79 | 4.54 | -1.35 | – 1258 – |
| 600.4 | 1.19 | -12.52 | 0.17 | 654 – 248 |
| 610.4 | 5.89 | -1.99 | 1.03 | 1482 – 618 |
| 620.4 | -3.08 | -0.11 | 0.89 | – – 584 |
| 630.4 | 4.71 | 1.28 | 2.60 | 1369 713 1017 |
| 640.4 | -4.16 | 4.51 | 0.06 | – 1360 160 |
| 650.4 | -1.21 | -5.25 | 0.95 | – – 634 |
| 660.4 | -0.23 | -0.86 | 1.30 | – – 752 |
| 670.4 | 0.36 | 0.10 | 1.53 | 404 215 830 |
| 680.4 | 0.79 | 0.61 | 1.72 | 606 532 893 |
| 690.4 | 1.13 | 0.96 | 1.89 | 735 677 949 |
| 700.4 | 1.42 | 1.23 | 2.03 | 834 776 999 |
| 710.4 | 1.66 | 1.45 | 2.16 | 916 855 1045 |
| 720.4 | 1.88 | 1.63 | 2.28 | 987 921 1089 |
| 730.4 | 2.07 | 1.80 | 2.39 | 1050 979 1130 |
| 740.4 | 2.24 | 1.94 | 2.50 | 1108 1032 1170 |
| 750.4 | 2.40 | 2.07 | 2.59 | 1162 1081 1208 |
| 760.4 | 2.54 | 2.19 | 2.68 | 1212 1126 1245 |
| 770.4 | 2.67 | 2.30 | 2.77 | 1260 1169 1281 |
| 780.4 | 2.80 | 2.40 | 2.85 | 1305 1210 1316 |
| 790.4 | 2.91 | 2.50 | 2.92 | 1348 1249 1351 |
| 800.4 | 3.02 | 2.58 | 2.99 | 1390 1286 1384 |
| 810.4 | 3.12 | 2.66 | 3.06 | 1431 1323 1417 |
| 820.4 | 3.21 | 2.74 | 3.12 | 1470 1358 1449 |
| 830.4 | 3.30 | 2.81 | 3.18 | 1508 1392 1481 |

Where some of the whole tensor's principal values are negative and others positive the crystal is hyperbolic, and guides light on cones. These are the ranges over which the number of negative values stays the same, leaving out those narrower than 3 cm⁻¹:

| From (cm⁻¹) | To (cm⁻¹) | Signs |
| --- | --- | --- |
| 106 | 110 | one principal value negative |
| 117 | 121 | one principal value negative |
| 155 | 163 | one principal value negative |
| 163 | 167 | one principal value negative |
| 168 | 174 | one principal value negative |
| 207 | 211 | one principal value negative |
| 284 | 289 | one principal value negative |
| 290 | 297 | one principal value negative |
| 307 | 312 | two negative |
| 315 | 319 | two negative |
| 319 | 324 | all three negative |
| 326 | 332 | one principal value negative |
| 337 | 347 | one principal value negative |
| 349 | 352 | two negative |
| 355 | 367 | two negative |
| 368 | 375 | one principal value negative |
| 376 | 382 | all three negative |
| 383 | 399 | all three negative |
| 409 | 417 | two negative |
| 418 | 422 | two negative |
| 422 | 425 | all three negative |
| 426 | 436 | two negative |
| 436 | 443 | all three negative |
| 446 | 460 | two negative |
| 463 | 468 | two negative |
| 468 | 474 | all three negative |
| 474 | 483 | two negative |
| 485 | 494 | two negative |
| 495 | 514 | all three negative |
| 515 | 519 | two negative |
| 519 | 535 | one principal value negative |
| 535 | 544 | two negative |
| 544 | 549 | all three negative |
| 549 | 556 | two negative |
| 557 | 573 | one principal value negative |
| 573 | 582 | two negative |
| 582 | 586 | two negative |
| 588 | 591 | two negative |
| 591 | 597 | one principal value negative |
| 598 | 605 | two negative |
| 605 | 615 | one principal value negative |
| 615 | 621 | two negative |
| 621 | 626 | one principal value negative |
| 634 | 646 | one principal value negative |
| 646 | 666 | two negative |

A flat face binds a surface polariton near where ε rises through −1, and a small sphere resonates where it rises through −2. Taking each axis as if it were isotropic, and leaving out crossings that lie within 1 cm⁻¹ of a mode with strength along that axis:

| Axis | ε = −1 (cm⁻¹) | ε = −2 (cm⁻¹) |
| --- | --- | --- |
| x | 107, 114, 173, 266, 290, 306, 327, 352, 399, 425, 453, 465, 489, 516, 581, 584, 590, 623, 652 | 107, 114, 173, 266, 290, 306, 326, 352, 425, 452, 465, 488, 513, 577, 622, 646 |
| y | 121, 131, 207, 268, 284, 306, 324, 382, 401, 406, 418, 442, 471, 507, 545, 580, 615, 660 | 121, 131, 207, 268, 284, 306, 324, 382, 401, 406, 417, 441, 468, 500, 542, 579, 610, 655 |
| z | 107, 116, 164, 171, 210, 265, 285, 314, 330, 367, 447, 490, 540, 592, 637 | 107, 116, 164, 171, 210, 265, 285, 314, 329, 367, 444, 488, 526, 586, 589, 636 |

With a break of under 0.5 cm⁻¹ taken as none, the widest band in which ε is under −1 is 543.8–580.9 cm⁻¹ along x, 336.5–382.0 cm⁻¹ along y and 376.1–446.7 cm⁻¹ along z. Such a band can end within 1 cm⁻¹ of a mode, and so at a crossing that the table leaves out.

Along y the end at 382.0 cm⁻¹ is only a weak mode's break. With breaks of under 2 cm⁻¹ passed over, as a little damping would close them, the band goes on to 406.3 cm⁻¹.

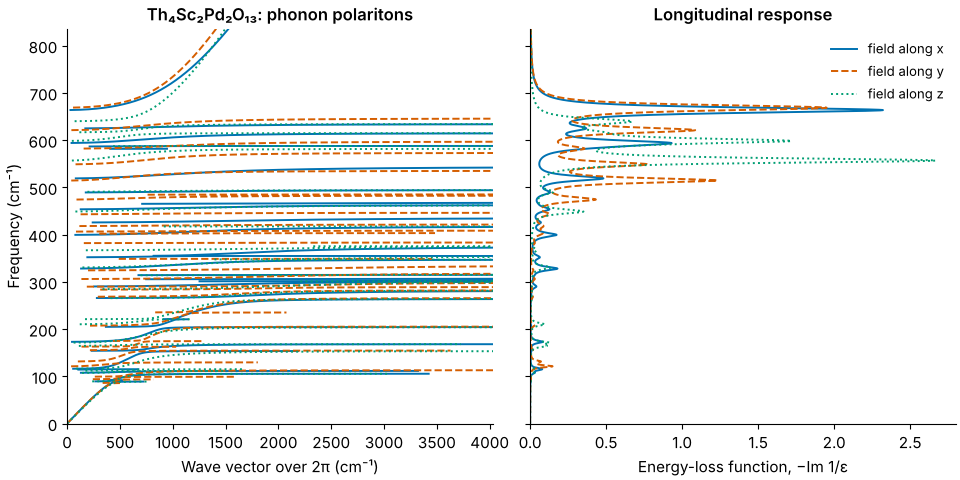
Left: the dispersion of light in polymorph F3 of Th4Sc2Pd2O13, without damping, for a field along each Cartesian axis. No wave travels where a curve is missing. Right: the energy-loss function with the assumed widths, which peaks at the longitudinal frequencies.

The widest ranges over which it is hyperbolic without a break, on a grid with steps of 0.14 cm⁻¹, are 582–626, 337–376 and 634–669 cm⁻¹.
